# The melt: density, structure, diffusion, conductivity and viscosity: RbMgAuBr4, polymorph S3

The nominal charges in RbMgAuBr4 are Rb +1, Mg +2, Au +1 and Br -1.

Classical molecular dynamics of the melt in a learned interatomic potential, with diffusion from mean squared displacements and viscosity from the Green–Kubo relation. A melt has no memory of a polymorph, so this holds for the composition. The box holds 224 atoms for 246 ps, so the melt cannot part into two liquids or lose a gas as a real one might, and diffusion in so small a box is somewhat too slow. The nuclei are classical, and the potential has no explicit electrons.

A box of 224 atoms was melted at 1274 K and drawn out into a cube. Copies were run at 1.05, 1.2 and 1.35 times 680 K, a working value that was set from the runs on polymorph S3 and is not a melting point. Each settled for 36 ps and was measured for 60 ps at zero pressure, and then ran for 150 ps at its mean volume with a weak thermostat. The time step was 3 fs.

A run is left out if it swelled to over 2.5 times the volume of the crystal at rest, as when something boils off, or if its volume drifted steadily by over 6% from the first three tenths of the measured stretch to the last three. So is any run hotter than one that swelled. A first set of runs, a third as long, had not settled. So here a run may drift by up to 12%, and must agree with the first within their combined error.

| T (K) | Volume over the crystal's | In a shorter run | Drift (%) | Kept |
| --- | --- | --- | --- | --- |
| 710 | 1.35 ± 0.01 | 1.39 ± 0.04 | 0.5 | yes |
| 820 | 1.39 ± 0.03 | 1.38 ± 0.05 | -4.2 | yes |
| 920 | 1.45 ± 0.03 | 1.44 ± 0.02 | -4.8 | yes |

At 820 and 920 K the volume still changed by over 3%, so the values there are rough.

## Density and heat capacity

The enthalpy is measured from the crystal at rest, whose volume is 29.60 Å³ per atom. Errors are from five blocks, and are doubled, since a melt's blocks are correlated. The density is 1.66054 × 89.479/V, where 89.479 is the mean atomic mass.

| T set (K) | T found (K) | Enthalpy (meV/atom) | V (Å³/atom) | Density (g/cm³) |
| --- | --- | --- | --- | --- |
| 710 | 716 | 266.7 ± 2.6 | 39.94 ± 0.06 | 3.720 ± 0.006 |
| 820 | 821 | 301.5 ± 4.7 | 40.99 ± 0.90 | 3.625 ± 0.079 |
| 920 | 907 | 336.3 ± 3.8 | 42.99 ± 1.02 | 3.456 ± 0.082 |

A melt that is still settling, or boiling, shows a drift. These are successive tenths of each measured stretch, as the enthalpy and V.

| Tenth | 710 K | 820 K | 920 K |
| --- | --- | --- | --- |
| 1 | 266.6, 40.22 | 311.0, 42.76 | 338.5, 43.69 |
| 2 | 262.0, 39.74 | 308.2, 42.43 | 328.1, 43.27 |
| 3 | 264.7, 39.80 | 300.3, 41.27 | 343.8, 44.66 |
| 4 | 270.5, 39.85 | 302.2, 40.97 | 342.5, 44.35 |
| 5 | 268.5, 39.64 | 298.3, 39.87 | 325.0, 42.94 |
| 6 | 272.5, 40.35 | 292.7, 40.42 | 340.9, 43.36 |
| 7 | 264.7, 39.53 | 302.3, 41.07 | 333.0, 42.42 |
| 8 | 271.0, 40.42 | 295.4, 40.88 | 341.2, 42.35 |
| 9 | 263.4, 39.95 | 298.0, 39.94 | 334.6, 41.47 |
| 10 | 262.9, 39.98 | 306.2, 40.31 | 335.6, 41.47 |

A straight line's slope is Σ (T − T̄) y / Σ (T − T̄)², with the temperatures found, and its error is from the points' errors or their scatter, whichever is larger. With y = ln V the expansion is 6.96/18301 = 380 ± 120 × 10⁻⁶/K, and with y the enthalpy the heat capacity is 6644/18301 = 0.3630 meV/K per atom, or 4.21 ± 0.28 k.

## Structure

g(r) is the density of one element's atoms at a distance r from another's, over their mean density. It was gathered in steps of 0.05 Å, and is printed in steps of 0.1 Å from the first that isn't empty.

At 710 K:

| r (Å) | Mg–Mg | Mg–Br | Mg–Rb | Mg–Au | Br–Br | Br–Rb | Br–Au | Rb–Rb | Rb–Au | Au–Au |
| --- | --- | --- | --- | --- | --- | --- | --- | --- | --- | --- |
| 2.15 | 0 | 0.02 | 0 | 0 | 0 | 0 | 0.01 | 0 | 0 | 0 |
| 2.25 | 0 | 0.71 | 0 | 0 | 0 | 0 | 1.10 | 0 | 0 | 0 |
| 2.35 | 0 | 4.30 | 0 | 0 | 0 | 0 | 6.80 | 0 | 0 | 0 |
| 2.45 | 0 | 9.07 | 0 | 0 | 0 | 0 | 7.56 | 0 | 0 | 0 |
| 2.55 | 0 | 9.31 | 0 | 0.06 | 0 | 0 | 2.69 | 0 | 0 | 0.18 |
| 2.65 | 0 | 6.06 | 0 | 0.17 | 0 | 0 | 0.59 | 0 | 0 | 0.76 |
| 2.75 | 0 | 3.24 | 0 | 0.32 | 0 | 0.01 | 0.17 | 0 | 0 | 1.70 |
| 2.85 | 0 | 1.57 | 0 | 0.42 | 0 | 0.05 | 0.14 | 0 | 0 | 2.51 |
| 2.95 | 0.03 | 0.78 | 0 | 0.55 | 0 | 0.28 | 0.20 | 0 | 0.03 | 2.51 |
| 3.05 | 0.09 | 0.46 | 0 | 0.71 | 0.01 | 0.87 | 0.28 | 0 | 0.14 | 2.37 |
| 3.15 | 0.27 | 0.31 | 0 | 0.75 | 0.06 | 1.77 | 0.39 | 0 | 0.26 | 2.18 |
| 3.25 | 0.56 | 0.24 | 0 | 0.83 | 0.17 | 2.58 | 0.57 | 0 | 0.50 | 1.98 |
| 3.35 | 1.05 | 0.20 | 0.01 | 0.94 | 0.39 | 3.11 | 0.65 | 0 | 0.72 | 1.69 |
| 3.45 | 1.33 | 0.20 | 0.02 | 1.04 | 0.70 | 3.10 | 0.81 | 0 | 1.00 | 1.45 |
| 3.55 | 1.57 | 0.20 | 0.08 | 1.08 | 1.16 | 2.88 | 0.90 | 0 | 1.10 | 1.38 |
| 3.65 | 1.78 | 0.22 | 0.15 | 1.14 | 1.53 | 2.49 | 0.93 | 0.01 | 1.37 | 1.26 |
| 3.75 | 1.68 | 0.21 | 0.26 | 1.15 | 1.82 | 2.08 | 1.00 | 0.04 | 1.47 | 1.24 |
| 3.85 | 1.79 | 0.26 | 0.47 | 1.13 | 2.05 | 1.75 | 1.02 | 0.09 | 1.53 | 1.23 |
| 3.95 | 1.57 | 0.31 | 0.65 | 1.07 | 2.12 | 1.45 | 1.01 | 0.10 | 1.51 | 1.05 |
| 4.05 | 1.72 | 0.33 | 0.93 | 0.95 | 2.07 | 1.23 | 1.00 | 0.14 | 1.57 | 0.98 |
| 4.15 | 1.67 | 0.38 | 1.16 | 0.92 | 1.97 | 1.08 | 0.97 | 0.22 | 1.55 | 0.88 |
| 4.25 | 1.65 | 0.43 | 1.42 | 0.86 | 1.81 | 0.94 | 0.93 | 0.27 | 1.56 | 0.98 |
| 4.35 | 1.65 | 0.50 | 1.56 | 0.77 | 1.61 | 0.83 | 0.92 | 0.37 | 1.59 | 0.86 |
| 4.45 | 1.47 | 0.55 | 1.80 | 0.66 | 1.43 | 0.76 | 0.91 | 0.46 | 1.44 | 0.86 |
| 4.55 | 1.26 | 0.60 | 1.89 | 0.57 | 1.30 | 0.73 | 0.89 | 0.48 | 1.45 | 0.83 |
| 4.65 | 1.08 | 0.68 | 1.95 | 0.61 | 1.30 | 0.68 | 0.86 | 0.72 | 1.47 | 0.85 |
| 4.75 | 0.96 | 0.75 | 2.01 | 0.64 | 1.37 | 0.68 | 0.87 | 0.76 | 1.49 | 0.78 |
| 4.85 | 0.84 | 0.79 | 1.89 | 0.56 | 1.25 | 0.66 | 0.86 | 0.92 | 1.36 | 0.80 |
| 4.95 | 0.59 | 0.87 | 1.90 | 0.64 | 1.03 | 0.64 | 0.89 | 1.02 | 1.30 | 0.75 |
| 5.05 | 0.56 | 0.91 | 1.84 | 0.63 | 0.85 | 0.66 | 0.91 | 1.10 | 1.27 | 0.86 |
| 5.15 | 0.48 | 0.97 | 1.85 | 0.66 | 0.78 | 0.69 | 0.90 | 1.28 | 1.23 | 0.91 |
| 5.25 | 0.48 | 1.03 | 1.90 | 0.68 | 0.74 | 0.68 | 0.92 | 1.23 | 1.22 | 0.94 |
| 5.35 | 0.38 | 1.05 | 1.72 | 0.73 | 0.72 | 0.71 | 0.95 | 1.39 | 1.19 | 0.96 |
| 5.45 | 0.40 | 1.15 | 1.67 | 0.78 | 0.72 | 0.71 | 1.00 | 1.29 | 1.08 | 1.06 |
| 5.55 | 0.40 | 1.15 | 1.66 | 0.80 | 0.71 | 0.74 | 1.04 | 1.42 | 1.07 | 1.06 |
| 5.65 | 0.47 | 1.21 | 1.54 | 0.88 | 0.70 | 0.77 | 1.07 | 1.40 | 0.99 | 1.08 |
| 5.75 | 0.48 | 1.26 | 1.43 | 0.88 | 0.70 | 0.80 | 1.09 | 1.42 | 0.89 | 1.09 |
| 5.85 | 0.51 | 1.29 | 1.35 | 0.92 | 0.72 | 0.84 | 1.09 | 1.42 | 0.93 | 1.09 |
| 5.95 | 0.55 | 1.30 | 1.21 | 0.98 | 0.73 | 0.89 | 1.08 | 1.45 | 0.87 | 1.09 |

At 820 K:

| r (Å) | Mg–Mg | Mg–Br | Mg–Rb | Mg–Au | Br–Br | Br–Rb | Br–Au | Rb–Rb | Rb–Au | Au–Au |
| --- | --- | --- | --- | --- | --- | --- | --- | --- | --- | --- |
| 2.15 | 0 | 0.05 | 0 | 0 | 0 | 0 | 0.04 | 0 | 0 | 0 |
| 2.25 | 0 | 0.92 | 0 | 0 | 0 | 0 | 1.35 | 0 | 0 | 0 |
| 2.35 | 0 | 4.65 | 0 | 0.01 | 0 | 0 | 6.82 | 0 | 0 | 0.01 |
| 2.45 | 0 | 9.06 | 0 | 0.03 | 0 | 0 | 7.40 | 0 | 0 | 0.03 |
| 2.55 | 0 | 8.98 | 0 | 0.13 | 0 | 0 | 2.94 | 0 | 0 | 0.17 |
| 2.65 | 0 | 5.93 | 0 | 0.25 | 0 | 0 | 0.70 | 0 | 0 | 0.71 |
| 2.75 | 0 | 3.30 | 0 | 0.46 | 0 | 0.01 | 0.22 | 0 | 0 | 1.23 |
| 2.85 | 0.01 | 1.63 | 0 | 0.64 | 0 | 0.07 | 0.16 | 0 | 0.01 | 1.84 |
| 2.95 | 0.03 | 0.87 | 0 | 0.79 | 0 | 0.35 | 0.22 | 0 | 0.04 | 2.05 |
| 3.05 | 0.10 | 0.51 | 0 | 0.85 | 0.02 | 0.98 | 0.31 | 0 | 0.11 | 1.78 |
| 3.15 | 0.27 | 0.34 | 0 | 0.98 | 0.08 | 1.83 | 0.43 | 0 | 0.31 | 1.57 |
| 3.25 | 0.60 | 0.25 | 0.01 | 1.03 | 0.19 | 2.59 | 0.58 | 0 | 0.62 | 1.51 |
| 3.35 | 0.81 | 0.21 | 0.01 | 1.20 | 0.43 | 2.89 | 0.68 | 0 | 0.78 | 1.28 |
| 3.45 | 1.09 | 0.20 | 0.04 | 1.16 | 0.77 | 2.94 | 0.78 | 0.02 | 1.12 | 1.18 |
| 3.55 | 1.42 | 0.20 | 0.10 | 1.20 | 1.12 | 2.75 | 0.87 | 0.01 | 1.30 | 1.16 |
| 3.65 | 1.50 | 0.21 | 0.21 | 1.27 | 1.51 | 2.29 | 0.95 | 0.03 | 1.34 | 1.05 |
| 3.75 | 1.56 | 0.23 | 0.36 | 1.20 | 1.80 | 2.02 | 0.98 | 0.03 | 1.46 | 0.90 |
| 3.85 | 1.47 | 0.27 | 0.54 | 1.38 | 1.97 | 1.74 | 0.99 | 0.08 | 1.51 | 0.88 |
| 3.95 | 1.48 | 0.28 | 0.73 | 1.22 | 2.07 | 1.43 | 0.96 | 0.12 | 1.54 | 0.80 |
| 4.05 | 1.52 | 0.35 | 0.97 | 1.16 | 1.99 | 1.25 | 0.93 | 0.16 | 1.52 | 0.81 |
| 4.15 | 1.51 | 0.40 | 1.12 | 1.04 | 1.94 | 1.09 | 0.94 | 0.18 | 1.49 | 0.81 |
| 4.25 | 1.61 | 0.42 | 1.33 | 0.93 | 1.78 | 0.99 | 0.93 | 0.31 | 1.51 | 0.74 |
| 4.35 | 1.48 | 0.48 | 1.58 | 0.81 | 1.59 | 0.89 | 0.93 | 0.42 | 1.53 | 0.70 |
| 4.45 | 1.42 | 0.56 | 1.65 | 0.80 | 1.44 | 0.80 | 0.89 | 0.46 | 1.53 | 0.71 |
| 4.55 | 1.30 | 0.62 | 1.72 | 0.70 | 1.34 | 0.77 | 0.87 | 0.62 | 1.50 | 0.68 |
| 4.65 | 1.15 | 0.66 | 1.80 | 0.68 | 1.34 | 0.73 | 0.89 | 0.64 | 1.51 | 0.73 |
| 4.75 | 1.02 | 0.75 | 1.83 | 0.63 | 1.39 | 0.71 | 0.90 | 0.85 | 1.40 | 0.64 |
| 4.85 | 0.80 | 0.80 | 1.84 | 0.62 | 1.25 | 0.71 | 0.89 | 0.84 | 1.42 | 0.67 |
| 4.95 | 0.65 | 0.86 | 1.85 | 0.65 | 1.02 | 0.68 | 0.89 | 0.91 | 1.36 | 0.71 |
| 5.05 | 0.58 | 0.91 | 1.79 | 0.73 | 0.88 | 0.69 | 0.90 | 1.02 | 1.29 | 0.67 |
| 5.15 | 0.47 | 0.97 | 1.75 | 0.72 | 0.81 | 0.72 | 0.93 | 1.07 | 1.26 | 0.77 |
| 5.25 | 0.47 | 1.00 | 1.73 | 0.78 | 0.74 | 0.71 | 0.98 | 1.17 | 1.19 | 0.83 |
| 5.35 | 0.44 | 1.06 | 1.73 | 0.85 | 0.75 | 0.72 | 0.99 | 1.19 | 1.21 | 0.82 |
| 5.45 | 0.43 | 1.14 | 1.63 | 0.86 | 0.74 | 0.74 | 1.03 | 1.33 | 1.17 | 0.86 |
| 5.55 | 0.46 | 1.18 | 1.61 | 0.87 | 0.71 | 0.74 | 1.07 | 1.34 | 1.12 | 0.92 |
| 5.65 | 0.45 | 1.21 | 1.50 | 0.92 | 0.71 | 0.79 | 1.09 | 1.34 | 1.07 | 0.91 |
| 5.75 | 0.51 | 1.24 | 1.39 | 0.94 | 0.71 | 0.80 | 1.08 | 1.31 | 1.05 | 0.94 |
| 5.85 | 0.51 | 1.28 | 1.27 | 0.93 | 0.72 | 0.83 | 1.07 | 1.34 | 0.97 | 0.94 |
| 5.95 | 0.64 | 1.30 | 1.19 | 1.01 | 0.74 | 0.85 | 1.06 | 1.42 | 0.98 | 0.96 |

At 920 K:

| r (Å) | Mg–Mg | Mg–Br | Mg–Rb | Mg–Au | Br–Br | Br–Rb | Br–Au | Rb–Rb | Rb–Au | Au–Au |
| --- | --- | --- | --- | --- | --- | --- | --- | --- | --- | --- |
| 2.15 | 0 | 0.06 | 0 | 0 | 0 | 0 | 0.03 | 0 | 0 | 0 |
| 2.25 | 0 | 1.10 | 0 | 0 | 0 | 0 | 1.63 | 0 | 0 | 0 |
| 2.35 | 0 | 5.11 | 0 | 0 | 0 | 0 | 6.78 | 0 | 0 | 0 |
| 2.45 | 0 | 9.26 | 0 | 0.02 | 0 | 0 | 7.32 | 0 | 0 | 0.03 |
| 2.55 | 0 | 8.75 | 0 | 0.13 | 0 | 0 | 3.21 | 0 | 0 | 0.43 |
| 2.65 | 0 | 6.11 | 0 | 0.23 | 0 | 0 | 1.01 | 0 | 0 | 0.94 |
| 2.75 | 0.01 | 3.51 | 0 | 0.41 | 0 | 0.02 | 0.36 | 0 | 0.01 | 1.67 |
| 2.85 | 0.02 | 1.82 | 0 | 0.55 | 0 | 0.12 | 0.23 | 0 | 0.02 | 2.05 |
| 2.95 | 0.04 | 0.97 | 0 | 0.60 | 0.01 | 0.43 | 0.27 | 0 | 0.05 | 1.95 |
| 3.05 | 0.21 | 0.57 | 0 | 0.77 | 0.02 | 1.05 | 0.34 | 0 | 0.15 | 1.79 |
| 3.15 | 0.39 | 0.35 | 0 | 0.83 | 0.08 | 1.90 | 0.45 | 0 | 0.36 | 1.81 |
| 3.25 | 0.68 | 0.28 | 0.01 | 0.96 | 0.21 | 2.55 | 0.54 | 0 | 0.69 | 1.37 |
| 3.35 | 1.05 | 0.23 | 0.03 | 0.99 | 0.47 | 2.82 | 0.68 | 0.01 | 0.87 | 1.30 |
| 3.45 | 1.30 | 0.21 | 0.05 | 1.03 | 0.77 | 2.77 | 0.75 | 0.01 | 1.08 | 1.08 |
| 3.55 | 1.49 | 0.21 | 0.13 | 1.13 | 1.12 | 2.55 | 0.80 | 0.01 | 1.40 | 1.13 |
| 3.65 | 1.54 | 0.23 | 0.18 | 1.23 | 1.48 | 2.26 | 0.85 | 0.01 | 1.43 | 1.05 |
| 3.75 | 1.73 | 0.25 | 0.36 | 1.14 | 1.72 | 1.95 | 0.88 | 0.06 | 1.46 | 1.03 |
| 3.85 | 1.67 | 0.26 | 0.49 | 1.13 | 1.93 | 1.69 | 0.91 | 0.10 | 1.57 | 0.93 |
| 3.95 | 1.69 | 0.31 | 0.74 | 1.11 | 2.00 | 1.44 | 0.90 | 0.12 | 1.59 | 0.88 |
| 4.05 | 1.65 | 0.33 | 0.88 | 1.01 | 1.97 | 1.24 | 0.89 | 0.14 | 1.62 | 0.81 |
| 4.15 | 1.73 | 0.38 | 1.10 | 0.97 | 1.94 | 1.11 | 0.89 | 0.21 | 1.58 | 0.79 |
| 4.25 | 1.53 | 0.44 | 1.39 | 0.86 | 1.77 | 0.99 | 0.91 | 0.27 | 1.52 | 0.78 |
| 4.35 | 1.60 | 0.49 | 1.46 | 0.80 | 1.60 | 0.92 | 0.87 | 0.37 | 1.55 | 0.77 |
| 4.45 | 1.56 | 0.53 | 1.66 | 0.74 | 1.44 | 0.86 | 0.90 | 0.43 | 1.56 | 0.67 |
| 4.55 | 1.38 | 0.60 | 1.66 | 0.70 | 1.37 | 0.82 | 0.91 | 0.54 | 1.45 | 0.74 |
| 4.65 | 1.20 | 0.67 | 1.72 | 0.65 | 1.35 | 0.79 | 0.87 | 0.63 | 1.49 | 0.74 |
| 4.75 | 1.08 | 0.71 | 1.73 | 0.61 | 1.37 | 0.76 | 0.88 | 0.73 | 1.50 | 0.71 |
| 4.85 | 0.91 | 0.79 | 1.77 | 0.64 | 1.25 | 0.75 | 0.89 | 0.75 | 1.39 | 0.79 |
| 4.95 | 0.70 | 0.86 | 1.77 | 0.64 | 1.04 | 0.73 | 0.89 | 0.88 | 1.40 | 0.78 |
| 5.05 | 0.62 | 0.90 | 1.73 | 0.66 | 0.89 | 0.72 | 0.90 | 0.96 | 1.31 | 0.80 |
| 5.15 | 0.54 | 0.96 | 1.80 | 0.69 | 0.80 | 0.73 | 0.95 | 1.10 | 1.29 | 0.83 |
| 5.25 | 0.47 | 1.02 | 1.75 | 0.75 | 0.77 | 0.72 | 0.94 | 1.08 | 1.28 | 0.91 |
| 5.35 | 0.47 | 1.07 | 1.70 | 0.73 | 0.75 | 0.73 | 0.95 | 1.19 | 1.20 | 1.02 |
| 5.45 | 0.44 | 1.10 | 1.61 | 0.77 | 0.72 | 0.75 | 0.99 | 1.19 | 1.19 | 1.02 |
| 5.55 | 0.47 | 1.18 | 1.49 | 0.79 | 0.72 | 0.79 | 1.03 | 1.29 | 1.18 | 1.09 |
| 5.65 | 0.44 | 1.20 | 1.43 | 0.81 | 0.73 | 0.80 | 1.05 | 1.33 | 1.11 | 1.13 |
| 5.75 | 0.53 | 1.24 | 1.41 | 0.83 | 0.72 | 0.82 | 1.07 | 1.33 | 1.03 | 1.17 |
| 5.85 | 0.60 | 1.26 | 1.28 | 0.86 | 0.73 | 0.86 | 1.07 | 1.45 | 0.99 | 1.09 |
| 5.95 | 0.57 | 1.26 | 1.22 | 0.90 | 0.75 | 0.88 | 1.07 | 1.32 | 0.95 | 1.08 |

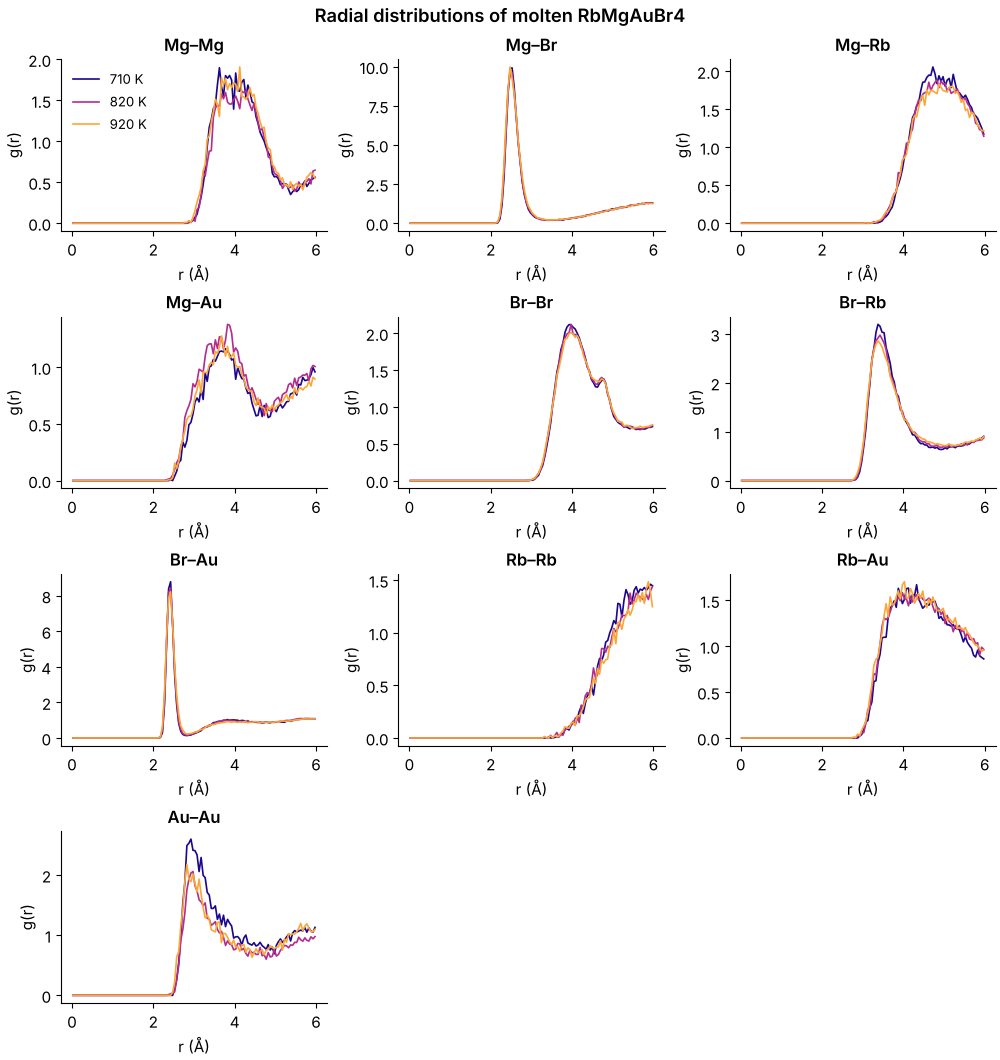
The radial distribution of each pair of elements in molten RbMgAuBr4, at 710, 820 and 920 K.

The number of neighbours is the integral of 4πr²ρ g(r) out to the minimum after the first peak, on the finer steps. A peak under 0.8 doesn't count, and a pair is left out unless g(r), smoothed, then falls to under 1 and under 0.6 of the peak within the range gathered.

| T (K) | Pair | Peak (Å) | Height | Minimum (Å) | Of the second round the first | Of the first round the second |
| --- | --- | --- | --- | --- | --- | --- |
| 710 | Mg–Mg | 3.88 | 1.8 | 5.45 | 2.09 | 2.09 |
| 820 | Mg–Mg | 3.78 | 1.6 | 5.50 | 1.96 | 1.96 |
| 920 | Mg–Mg | 3.68 | 1.8 | 5.45 | 2.01 | 2.01 |
| 710 | Mg–Br | 2.53 | 9.9 | 3.55 | 4.40 | 1.10 |
| 820 | Mg–Br | 2.53 | 9.6 | 3.45 | 4.29 | 1.07 |
| 920 | Mg–Br | 2.48 | 10.0 | 3.50 | 4.28 | 1.07 |
| 710 | Mg–Au | 3.78 | 1.2 | 4.85 | 1.16 | 1.16 |
| 820 | Mg–Au | 3.83 | 1.4 | 4.85 | 1.30 | 1.30 |
| 920 | Mg–Au | 3.68 | 1.3 | 4.80 | 1.11 | 1.11 |
| 710 | Br–Br | 3.93 | 2.1 | 5.70 | 10.57 | 10.57 |
| 820 | Br–Br | 3.98 | 2.1 | 5.65 | 10.11 | 10.11 |
| 920 | Br–Br | 3.98 | 2.0 | 5.55 | 9.26 | 9.26 |
| 710 | Br–Rb | 3.38 | 3.2 | 4.95 | 1.93 | 7.72 |
| 820 | Br–Rb | 3.43 | 3.0 | 5.00 | 1.92 | 7.68 |
| 920 | Br–Rb | 3.38 | 2.9 | 5.25 | 2.04 | 8.15 |
| 710 | Br–Au | 2.43 | 8.8 | 2.85 | 0.50 | 2.02 |
| 820 | Br–Au | 2.43 | 8.4 | 2.85 | 0.51 | 2.02 |
| 920 | Br–Au | 2.43 | 8.2 | 2.90 | 0.51 | 2.04 |
| 710 | Au–Au | 2.93 | 2.6 | 4.95 | 1.85 | 1.85 |
| 820 | Au–Au | 2.98 | 2.1 | 4.80 | 1.33 | 1.33 |
| 920 | Au–Au | 2.83 | 2.2 | 4.45 | 1.10 | 1.10 |

## Diffusion

The mean squared displacement of Mg, in Å²:

| Time (ps) | 710 K | 820 K | 920 K |
| --- | --- | --- | --- |
| 0.1 | 0.18 | 0.21 | 0.24 |
| 0.2 | 0.36 | 0.42 | 0.49 |
| 0.4 | 0.62 | 0.74 | 0.86 |
| 0.7 | 0.98 | 1.20 | 1.45 |
| 1.2 | 1.44 | 1.86 | 2.31 |
| 2.3 | 2.20 | 3.02 | 3.94 |
| 4.3 | 3.36 | 4.83 | 6.58 |
| 8.0 | 5.49 | 8.37 | 11.62 |
| 15.0 | 8.91 | 14.62 | 20.62 |
| 22.5 | 12.52 | 21.25 | 30.02 |
| 30.0 | 16.70 | 28.17 | 40.37 |
| 37.5 | 20.54 | 34.77 | 49.61 |
| 45.0 | 24.73 | 41.11 | 58.42 |
| 52.5 | 28.71 | 48.17 | 67.30 |
| 60.0 | 32.55 | 56.32 | 78.87 |

The mean squared displacement of Br, in Å²:

| Time (ps) | 710 K | 820 K | 920 K |
| --- | --- | --- | --- |
| 0.1 | 0.16 | 0.19 | 0.21 |
| 0.2 | 0.44 | 0.50 | 0.57 |
| 0.4 | 0.90 | 1.06 | 1.23 |
| 0.7 | 1.51 | 1.84 | 2.19 |
| 1.2 | 2.26 | 2.87 | 3.55 |
| 2.3 | 3.45 | 4.59 | 5.99 |
| 4.3 | 5.20 | 7.26 | 9.85 |
| 8.0 | 8.27 | 12.09 | 16.72 |
| 15.0 | 13.06 | 20.27 | 28.55 |
| 22.5 | 18.32 | 28.79 | 40.50 |
| 30.0 | 23.36 | 37.30 | 52.11 |
| 37.5 | 28.29 | 46.09 | 62.91 |
| 45.0 | 33.37 | 54.41 | 73.41 |
| 52.5 | 37.81 | 64.27 | 84.23 |
| 60.0 | 42.39 | 73.17 | 96.31 |

The mean squared displacement of Rb, in Å²:

| Time (ps) | 710 K | 820 K | 920 K |
| --- | --- | --- | --- |
| 0.1 | 0.18 | 0.21 | 0.23 |
| 0.2 | 0.56 | 0.64 | 0.74 |
| 0.4 | 1.24 | 1.47 | 1.74 |
| 0.7 | 1.94 | 2.42 | 2.93 |
| 1.2 | 2.81 | 3.67 | 4.55 |
| 2.3 | 4.25 | 5.95 | 7.68 |
| 4.3 | 6.43 | 9.58 | 12.92 |
| 8.0 | 10.04 | 16.60 | 22.67 |
| 15.0 | 16.28 | 28.96 | 41.23 |
| 22.5 | 23.12 | 43.16 | 61.33 |
| 30.0 | 30.64 | 59.62 | 81.22 |
| 37.5 | 37.79 | 74.68 | 100.24 |
| 45.0 | 46.05 | 90.39 | 118.60 |
| 52.5 | 53.17 | 105.73 | 133.52 |
| 60.0 | 60.84 | 121.58 | 144.04 |

The mean squared displacement of Au, in Å²:

| Time (ps) | 710 K | 820 K | 920 K |
| --- | --- | --- | --- |
| 0.1 | 0.07 | 0.08 | 0.09 |
| 0.2 | 0.25 | 0.29 | 0.32 |
| 0.4 | 0.65 | 0.75 | 0.85 |
| 0.7 | 1.14 | 1.38 | 1.62 |
| 1.2 | 1.78 | 2.25 | 2.79 |
| 2.3 | 2.68 | 3.68 | 4.88 |
| 4.3 | 4.02 | 5.88 | 8.23 |
| 8.0 | 6.47 | 9.80 | 14.61 |
| 15.0 | 10.36 | 16.48 | 25.71 |
| 22.5 | 14.50 | 24.25 | 37.21 |
| 30.0 | 18.19 | 32.53 | 48.62 |
| 37.5 | 21.80 | 41.36 | 60.23 |
| 45.0 | 25.62 | 49.53 | 71.29 |
| 52.5 | 28.87 | 57.79 | 83.67 |
| 60.0 | 31.81 | 65.20 | 97.72 |

D is a sixth of the slope between a tenth and four tenths of the run, with an error from resampling the atoms. The table has it in 10⁻⁵ cm²/s, which is a tenth of an Å²/ps.

| Element | 710 K | 820 K | 920 K |
| --- | --- | --- | --- |
| Mg | 0.88 ± 0.08 | 1.52 ± 0.17 | 2.12 ± 0.19 |
| Br | 1.09 ± 0.07 | 1.96 ± 0.11 | 2.48 ± 0.15 |
| Rb | 1.66 ± 0.19 | 3.44 ± 0.38 | 3.89 ± 0.39 |
| Au | 0.80 ± 0.10 | 1.83 ± 0.14 | 2.63 ± 0.31 |

## Ionic conductivity

If the ions moved independently with their nominal charges, σ would be Σ N q² D / (V kT), which is 16.02 S/cm when q is in e, D in Å²/ps, V in Å³ and kT in eV. At 710 K that is 16.02 × (32 × 2² × 0.0884 + 128 × 1² × 0.1088 + 32 × 1² × 0.1661 + 32 × 1² × 0.0798)/(8947 × 0.0612) = 0.97 S/cm. Ions that are bound in a complex move together and carry less. So the second value uses the growth of the squared total dipole, Σ q r, between 1 and 3 ps, in the place of 6 t Σ N q² D. Its error is from five blocks.

| T (K) | Independent (S/cm) | Dipole's growth over 6 t V (e²/Å ps) | Together (S/cm) |
| --- | --- | --- | --- |
| 710 | 0.97 ± 0.04 | 1.41e-3 ± 2.22e-4 | 0.37 ± 0.06 |
| 820 | 1.52 ± 0.07 | 2.07e-3 ± 1.92e-4 | 0.47 ± 0.04 |
| 920 | 1.67 ± 0.07 | 2.91e-3 ± 4.28e-4 | 0.59 ± 0.09 |

## Viscosity

The viscosity is V/kT times the integral of a shear stress's correlation with itself. Five independent shear stresses were followed, each in two halves of the run, and the error is the standard error of those ten. The table has the integral in mPa s against its upper limit.

| Limit (ps) | 710 K | 820 K | 920 K |
| --- | --- | --- | --- |
| 0.2 | 0.77 ± 0.02 | 0.69 ± 0.02 | 0.61 ± 0.01 |
| 0.4 | 0.93 ± 0.03 | 0.81 ± 0.03 | 0.70 ± 0.02 |
| 0.6 | 1.04 ± 0.05 | 0.88 ± 0.04 | 0.77 ± 0.03 |
| 0.8 | 1.14 ± 0.07 | 0.96 ± 0.05 | 0.82 ± 0.04 |
| 1.0 | 1.24 ± 0.08 | 1.05 ± 0.07 | 0.88 ± 0.05 |
| 1.2 | 1.33 ± 0.10 | 1.11 ± 0.08 | 0.94 ± 0.06 |
| 1.4 | 1.37 ± 0.11 | 1.17 ± 0.08 | 0.98 ± 0.07 |
| 1.6 | 1.42 ± 0.13 | 1.20 ± 0.09 | 1.05 ± 0.09 |
| 1.8 | 1.47 ± 0.14 | 1.23 ± 0.09 | 1.08 ± 0.09 |
| 2.0 | 1.49 ± 0.15 | 1.27 ± 0.10 | 1.12 ± 0.10 |
| 2.2 | 1.54 ± 0.17 | 1.30 ± 0.10 | 1.15 ± 0.10 |
| 2.4 | 1.57 ± 0.17 | 1.32 ± 0.11 | 1.18 ± 0.10 |
| 2.6 | 1.60 ± 0.17 | 1.33 ± 0.12 | 1.22 ± 0.10 |
| 2.8 | 1.61 ± 0.18 | 1.37 ± 0.13 | 1.25 ± 0.11 |
| 3.0 | 1.62 ± 0.18 | 1.40 ± 0.15 | 1.27 ± 0.11 |
| 3.2 | 1.64 ± 0.18 | 1.44 ± 0.16 | 1.29 ± 0.11 |
| 3.4 | 1.66 ± 0.19 | 1.46 ± 0.16 | 1.32 ± 0.11 |
| 3.6 | 1.67 ± 0.19 | 1.47 ± 0.17 | 1.36 ± 0.11 |
| 3.8 | 1.69 ± 0.20 | 1.47 ± 0.17 | 1.37 ± 0.12 |
| 4.0 | 1.70 ± 0.21 | 1.47 ± 0.17 | 1.39 ± 0.13 |

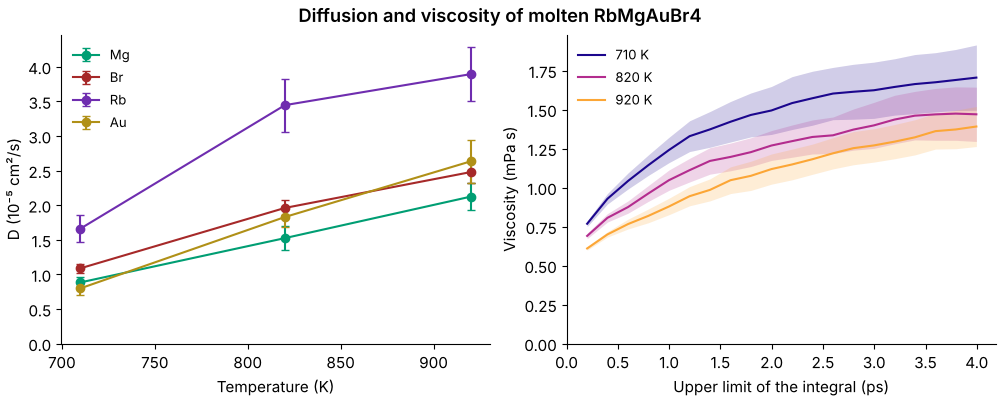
Each element's diffusion coefficient in molten RbMgAuBr4 against temperature (left), and the Green–Kubo integral of its shear stress with its standard error (right). Its noise grows with the limit, so a viscosity is read from the first stretch that rises by under 15%, if there is one, and leaves out any later drift.

Noise grows with the limit, so the value taken is the mean over the first stretch, from 0.6, 1, 1.4 or 2 ps to twice that, in which the integral rises by under 15%. Half that stretch's change is added to its error in quadrature. Failing such a stretch the last is used, and gives only a lower limit if the rise is larger than the error. At 710 K it is 1.62 ± 0.21 mPa s, from 2 to 4 ps. At 820 K it is over 1.39 ± 0.17 mPa s, from 2 to 4 ps. At 920 K it is over 1.27 ± 0.17 mPa s, from 2 to 4 ps.
